# Thermoelectric transport: KGdAl8O14, polymorph F1

The bands are VASP's, in r²SCAN, with a Hubbard U where the polymorph has one.

The nominal charges in KGdAl8O14 are K +1, Gd +3, Al +3 and O -2.

## Thermoelectric transport in KGdAl8O14 (F1)

The values are those of state F1-1, which stands for the polymorph. The bands, and any rates of scattering, are those of the calculation of the carriers.

### From the bands alone

The Seebeck coefficient S is the mean entropy that a carrier takes with it, over its charge. It depends on how the time between collisions changes with energy, and not on its size, so with few carriers, all of one kind, the bands nearly settle it. Rigid bands are filled to each doping. Two simple models show how much it hangs on the scattering: one time for all carriers, and a rate in proportion to the density of states, as sound waves give. σ/τ is the conductivity for each second of that one time. A mean S is tr(σS)/tr σ, in which each direction counts by its conductivity, so off-diagonal terms can put it outside the three entries shown. The second model's rate can turn the sign of S, which is that model's doing and no prediction. Where heat excites about as many carriers as the doping gives, electrons and holes cancel in S, which then hangs on the gap and on the ratio of their times.

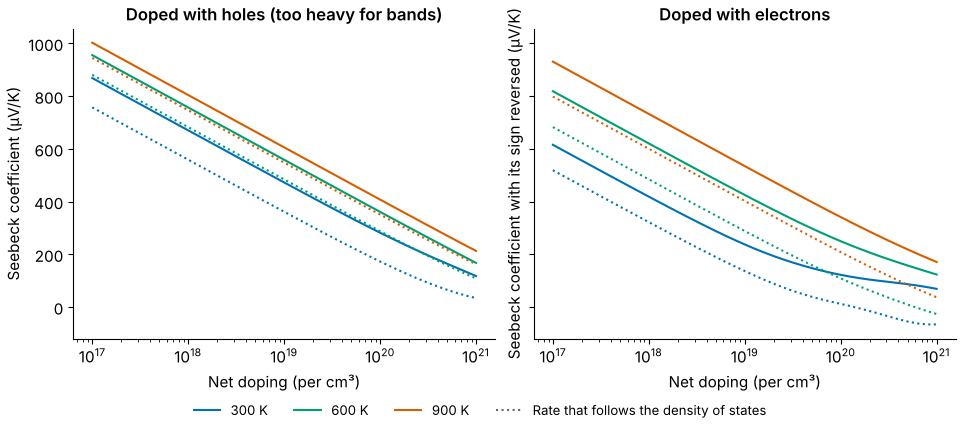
The Seebeck coefficient of KGdAl8O14 (F1) from its bands alone, for grains side by side. Solid lines give every carrier the same time between collisions, and dotted ones a rate of scattering in proportion to the density of states. Where the carriers are too heavy for bands, the values are only formal.

With holes, which are too heavy for band transport, so that these are formal values, BoltzTraP2's sums give the following, with S in μV/K:

| T (K) | Net doping per cm³ | Fermi level into the band (eV) | S xx | S yy | S zz | Mean S | Mean S in the second model | σ/τ (S/(m s)) |
| --- | --- | --- | --- | --- | --- | --- | --- | --- |
| 300 | 10¹⁷ | −0.193 | +856 | +855 | +892 | +869 | +758 | 4.81×10¹⁴ |
| 300 | 3×10¹⁷ | −0.164 | +762 | +761 | +798 | +774 | +663 | 1.44×10¹⁵ |
| 300 | 10¹⁸ | −0.133 | +658 | +657 | +694 | +671 | +559 | 4.81×10¹⁵ |
| 300 | 3×10¹⁸ | −0.105 | +563 | +562 | +600 | +576 | +465 | 1.44×10¹⁶ |
| 300 | 10¹⁹ | −0.073 | +460 | +459 | +497 | +473 | +362 | 4.78×10¹⁶ |
| 300 | 3×10¹⁹ | −0.044 | +368 | +366 | +404 | +380 | +270 | 1.42×10¹⁷ |
| 300 | 10²⁰ | −0.011 | +271 | +268 | +305 | +282 | +173 | 4.54×10¹⁷ |
| 300 | 3×10²⁰ | +0.021 | +190 | +184 | +221 | +200 | +96 | 1.24×10¹⁸ |
| 300 | 10²¹ | +0.064 | +111 | +101 | +135 | +118 | +34 | 3.31×10¹⁸ |
| 600 | 10¹⁷ | −0.466 | +959 | +937 | +968 | +956 | +881 | 2.59×10¹⁴ |
| 600 | 3×10¹⁷ | −0.410 | +864 | +843 | +874 | +861 | +786 | 7.77×10¹⁴ |
| 600 | 10¹⁸ | −0.347 | +760 | +739 | +770 | +757 | +683 | 2.59×10¹⁵ |
| 600 | 3×10¹⁸ | −0.290 | +666 | +644 | +675 | +663 | +588 | 7.77×10¹⁵ |
| 600 | 10¹⁹ | −0.228 | +562 | +540 | +571 | +559 | +484 | 2.58×10¹⁶ |
| 600 | 3×10¹⁹ | −0.171 | +468 | +446 | +477 | +465 | +390 | 7.72×10¹⁶ |
| 600 | 10²⁰ | −0.108 | +365 | +343 | +373 | +361 | +288 | 2.54×10¹⁷ |
| 600 | 3×10²⁰ | −0.049 | +273 | +249 | +279 | +268 | +198 | 7.30×10¹⁷ |
| 600 | 10²¹ | +0.022 | +177 | +147 | +177 | +168 | +109 | 2.14×10¹⁸ |
| 900 | 10¹⁷ | −0.758 | +1017 | +975 | +1013 | +1003 | +945 | 1.80×10¹⁴ |
| 900 | 3×10¹⁷ | −0.673 | +922 | +880 | +918 | +908 | +850 | 5.39×10¹⁴ |
| 900 | 10¹⁸ | −0.579 | +818 | +776 | +814 | +804 | +747 | 1.80×10¹⁵ |
| 900 | 3×10¹⁸ | −0.494 | +724 | +682 | +719 | +710 | +652 | 5.39×10¹⁵ |
| 900 | 10¹⁹ | −0.401 | +620 | +578 | +616 | +606 | +548 | 1.80×10¹⁶ |
| 900 | 3×10¹⁹ | −0.315 | +526 | +483 | +521 | +511 | +454 | 5.37×10¹⁶ |
| 900 | 10²⁰ | −0.221 | +422 | +379 | +418 | +408 | +351 | 1.77×10¹⁷ |
| 900 | 3×10²⁰ | −0.133 | +329 | +285 | +323 | +314 | +259 | 5.19×10¹⁷ |
| 900 | 10²¹ | −0.032 | +231 | +181 | +222 | +213 | +163 | 1.59×10¹⁸ |

With four different tenths of the k-points left out of the fit, the mean S at 300 K and 10¹⁹ holes per cm³ is +473.2, +474.7, +474.3 and +473.0.

With electrons, BoltzTraP2's sums give the following, with S in μV/K:

| T (K) | Net doping per cm³ | Fermi level into the band (eV) | S xx | S yy | S zz | Mean S | Mean S in the second model | σ/τ (S/(m s)) |
| --- | --- | --- | --- | --- | --- | --- | --- | --- |
| 300 | 10¹⁷ | −0.115 | −625 | −607 | −610 | −616 | −519 | 3.63×10¹⁵ |
| 300 | 3×10¹⁷ | −0.086 | −531 | −513 | −516 | −521 | −425 | 1.09×10¹⁶ |
| 300 | 10¹⁸ | −0.054 | −429 | −410 | −414 | −419 | −322 | 3.61×10¹⁶ |
| 300 | 3×10¹⁸ | −0.024 | −339 | −319 | −323 | −328 | −231 | 1.07×10¹⁷ |
| 300 | 10¹⁹ | +0.012 | −249 | −228 | −230 | −238 | −137 | 3.42×10¹⁷ |
| 300 | 3×10¹⁹ | +0.051 | −186 | −161 | −161 | −172 | −65 | 9.28×10¹⁷ |
| 300 | 10²⁰ | +0.101 | −145 | −106 | −102 | −122 | −12 | 2.43×10¹⁸ |
| 300 | 3×10²⁰ | +0.151 | −129 | −62 | −61 | −97 | +33 | 4.97×10¹⁸ |
| 300 | 10²¹ | +0.208 | −94 | −16 | −28 | −69 | +66 | 9.73×10¹⁸ |
| 600 | 10¹⁷ | −0.343 | −854 | −781 | −785 | −819 | −683 | 1.42×10¹⁵ |
| 600 | 3×10¹⁷ | −0.286 | −759 | −687 | −690 | −724 | −588 | 4.27×10¹⁵ |
| 600 | 10¹⁸ | −0.224 | −655 | −583 | −587 | −621 | −485 | 1.42×10¹⁶ |
| 600 | 3×10¹⁸ | −0.167 | −562 | −489 | −493 | −527 | −390 | 4.25×10¹⁶ |
| 600 | 10¹⁹ | −0.104 | −460 | −387 | −391 | −425 | −289 | 1.39×10¹⁷ |
| 600 | 3×10¹⁹ | −0.046 | −372 | −298 | −302 | −337 | −199 | 4.02×10¹⁷ |
| 600 | 10²⁰ | +0.020 | −285 | −208 | −212 | −250 | −109 | 1.20×10¹⁸ |
| 600 | 3×10²⁰ | +0.083 | −218 | −137 | −143 | −184 | −39 | 2.90×10¹⁸ |
| 600 | 10²¹ | +0.159 | −150 | −67 | −81 | −124 | +26 | 6.61×10¹⁸ |
| 900 | 10¹⁷ | −0.635 | −960 | −884 | −893 | −931 | −799 | 6.15×10¹⁴ |
| 900 | 3×10¹⁷ | −0.550 | −865 | −790 | −799 | −836 | −704 | 1.84×10¹⁵ |
| 900 | 10¹⁸ | −0.457 | −762 | −686 | −695 | −733 | −601 | 6.14×10¹⁵ |
| 900 | 3×10¹⁸ | −0.372 | −667 | −591 | −600 | −638 | −506 | 1.84×10¹⁶ |
| 900 | 10¹⁹ | −0.278 | −564 | −488 | −497 | −535 | −403 | 6.11×10¹⁶ |
| 900 | 3×10¹⁹ | −0.193 | −470 | −394 | −404 | −441 | −309 | 1.81×10¹⁷ |
| 900 | 10²⁰ | −0.098 | −370 | −294 | −304 | −342 | −209 | 5.82×10¹⁷ |
| 900 | 3×10²⁰ | −0.010 | −282 | −207 | −218 | −256 | −122 | 1.59×10¹⁸ |
| 900 | 10²¹ | +0.090 | −193 | −120 | −134 | −171 | −37 | 4.25×10¹⁸ |

With four different tenths of the k-points left out of the fit, the mean S at 300 K and 10¹⁹ electrons per cm³ is −238.5, −237.8, −238.6 and −238.3.

### Limits

The error bar on a Seebeck coefficient from the bands alone is its largest change when a tenth of the k-points is left out of the fit. That covers the sampling alone, and not the functional or the model. Two of the holes' bands meet within 0.1 eV of the edge. The series rounds such a crossing, which can move the mass by more than its error bar. Spin–orbit coupling is left out of F1-1, though heavy elements make up much of a band edge in the run that relaxed the cell, so that side's mass is uncertain. U − J is 4.4 eV on Gd f, as fixed by linear response in this compound. The moments were started parallel, as in the lowest of the calculated orders that fit this cell, and the cell ended with 14.0 μB. That state is kept at every temperature. That parts the two spins' edges by 25 meV for holes and 65 meV for electrons. Once heat disorders the moments both spins would count alike, which can double a band's effective density of states and add up to (k/e) ln 2 to the size of its Seebeck coefficient. Spin–orbit coupling is left out, though it's strong in the open f shell of Gd. So the moments are of spin alone, and wherever f states carry the current these values may be off by far more than their error bars. Any open shell's filling is the one in which the run settled, and wasn't compared with others. No power factor is given. Moments that heat has disordered would scatter the carriers and change their bands, which this calculation leaves out. The holes are so heavy that they may hop, and the Seebeck coefficient of a band then doesn't apply. The bands are taken as rigid, and as they are at 0 K. Whether the crystal can be doped so far, or survives these temperatures, isn't decided here.
